# Photoelasticity: K2Tl2Ag2Sn9Au3Cl27, polymorph S6

The nominal charges in K2Tl2Ag2Sn9Au3Cl27 are K +1, Tl +1, Ag +1, Sn +2, Au +1 and Cl -1.

The modes are from r²SCAN+rVV10, and the response to a field from r²SCAN, in our DFT code.

A strain changes the refractive indices. The photoelastic tensor p is the slope of the inverse of ε∞ against the strain.

The relaxed cell was strained in each of the six ways, in both senses, with the atoms held at their fractional places. The stress in GPa, positive in tension, and the forces in eV/Å are from r²SCAN+rVV10 on a mesh of 3×3×3 k-points. ε∞ is from r²SCAN on a mesh of 2×2×2. Shears are engineering strains, and tensors are listed as xx, yy, zz, yz, xz and xy. Our DFT code returned:

```
strain xx +1%
stress 0.6491 0.2745 0.2665 0.0002 0.0173 0.0147
ε∞ 3.953781 4.076273 3.840959 0.105320 0.010740 0.015286
Cl1 0.09674 0.01325 0.04940
Cl2 -0.01681 0.01808 0.01531
Cl3 0.01937 0.02079 -0.02627
Cl4 0.07149 0.04431 -0.03062
Cl5 -0.01106 -0.00115 0.01009
Cl6 -0.00561 0.02590 -0.01807
Cl7 -0.12927 -0.05945 -0.04569
Cl8 -0.03774 -0.01976 0.05538
Cl9 -0.09803 0.00625 -0.06595
Cl10 0.03359 -0.00936 0.05033
Cl11 -0.00641 -0.02901 0.00640
Cl12 0.12985 0.00003 -0.08280
Cl13 0.09644 0.02485 -0.08104
Cl14 -0.00124 0.00939 0.00660
Cl15 0.13120 -0.06492 0.01795
Cl16 0.05950 -0.05181 0.01832
Cl17 -0.04995 -0.03919 0.01254
Cl18 -0.00077 -0.00188 -0.01112
Cl19 0.00835 -0.01875 -0.00357
Cl20 -0.10583 0.04761 0.03491
Cl21 -0.02890 -0.02227 -0.01973
Cl22 -0.02421 -0.01632 0.01515
Cl23 -0.09335 -0.01751 -0.05264
Cl24 0.00669 -0.00335 -0.01623
Cl25 -0.01594 -0.02121 -0.00661
Cl26 0.00180 0.01343 0.01283
Cl27 0.03640 -0.03871 0.05079
K1 0.00408 -0.00248 0.00363
K2 -0.00844 -0.00633 -0.00082
Ag1 0.01497 0.03773 0.01553
Ag2 0.00354 0.00762 -0.01128
Sn1 -0.07808 -0.06545 -0.02349
Sn2 0.02534 0.06861 0.06201
Sn3 0.10200 -0.00398 0.00589
Sn4 -0.03962 -0.01017 0.05834
Sn5 -0.05975 0.09459 -0.03124
Sn6 -0.10291 -0.01067 0.00837
Sn7 0.02283 -0.05913 -0.00279
Sn8 0.08172 0.06973 0.04421
Sn9 -0.05926 0.02969 0.02644
Au1 0.07538 0.04084 -0.00252
Au2 0.02646 -0.01530 -0.01184
Au3 -0.06896 0.01708 -0.03539
Tl1 -0.00463 0.00243 0.00121
Tl2 -0.00099 -0.00409 -0.00191

strain xx -1%
stress -0.7029 -0.2953 -0.2864 -0.0003 -0.0191 -0.0157
ε∞ 3.945654 4.111021 3.876036 0.105112 0.010753 0.013270
Cl1 -0.10623 -0.01399 -0.05579
Cl2 0.01808 -0.01862 -0.01627
Cl3 -0.02016 -0.02125 0.02607
Cl4 -0.07473 -0.04818 0.03259
Cl5 0.01060 0.00160 -0.01188
Cl6 0.00497 -0.02665 0.01855
Cl7 0.13740 0.06511 0.04981
Cl8 0.03828 0.02028 -0.05831
Cl9 0.10355 -0.00704 0.07282
Cl10 -0.03229 0.00930 -0.05130
Cl11 0.00722 0.03066 -0.00699
Cl12 -0.13803 0.00006 0.09100
Cl13 -0.10048 -0.02684 0.08767
Cl14 0.00159 -0.00926 -0.00691
Cl15 -0.14076 0.07192 -0.01967
Cl16 -0.06175 0.05606 -0.01997
Cl17 0.05179 0.04281 -0.01399
Cl18 -0.00013 0.00161 0.01099
Cl19 -0.00752 0.01968 0.00409
Cl20 0.11554 -0.05341 -0.03742
Cl21 0.02906 0.02314 0.02063
Cl22 0.02467 0.01737 -0.01557
Cl23 0.10182 0.02052 0.05761
Cl24 -0.00597 0.00340 0.01526
Cl25 0.01838 0.01928 0.00661
Cl26 -0.00229 -0.01487 -0.01253
Cl27 -0.03707 0.04035 -0.05359
K1 -0.00479 0.00299 -0.00370
K2 0.00805 0.00731 0.00146
Ag1 -0.01602 -0.03976 -0.01640
Ag2 -0.00501 -0.00800 0.01110
Sn1 0.08530 0.06993 0.02769
Sn2 -0.01858 -0.07620 -0.06903
Sn3 -0.10885 0.00451 -0.01019
Sn4 0.03656 0.01136 -0.07036
Sn5 0.06509 -0.10393 0.03277
Sn6 0.10653 0.01126 -0.00547
Sn7 -0.01473 0.06951 0.00264
Sn8 -0.08852 -0.07261 -0.04582
Sn9 0.05843 -0.03160 -0.03068
Au1 -0.08943 -0.04834 0.00434
Au2 -0.03580 0.02275 0.01809
Au3 0.08016 -0.02233 0.03910
Tl1 0.00479 -0.00335 -0.00060
Tl2 0.00128 0.00341 0.00159

strain yy +1%
stress 0.2734 0.6966 0.2642 0.0370 -0.0059 -0.0141
ε∞ 3.938357 4.096229 3.842564 0.109025 0.010657 0.015196
Cl1 -0.00396 -0.01179 0.01678
Cl2 -0.01931 0.09513 0.04215
Cl3 0.01579 0.03108 -0.03056
Cl4 0.05042 0.05623 -0.02882
Cl5 -0.01411 0.00302 0.00978
Cl6 -0.04246 0.14283 -0.04068
Cl7 -0.04223 -0.02543 -0.02559
Cl8 -0.01234 -0.01729 0.01616
Cl9 -0.00686 0.00993 -0.00690
Cl10 0.01906 -0.00593 0.02168
Cl11 -0.02342 -0.18373 -0.01824
Cl12 0.01559 0.00822 -0.00489
Cl13 0.01935 -0.00664 -0.02076
Cl14 -0.00136 0.01962 0.04285
Cl15 0.05477 -0.03336 0.01117
Cl16 0.06337 -0.08055 0.02402
Cl17 -0.07652 -0.02730 -0.00674
Cl18 0.00385 -0.01635 -0.02943
Cl19 0.04386 -0.17980 -0.04462
Cl20 -0.04663 0.03659 0.02510
Cl21 -0.02622 -0.02892 -0.04458
Cl22 -0.02536 -0.09288 0.08566
Cl23 -0.01222 0.04442 -0.02774
Cl24 0.00588 0.05515 -0.00643
Cl25 0.01898 -0.09959 0.00465
Cl26 -0.02592 0.18324 0.04955
Cl27 0.00091 -0.03818 0.00426
K1 -0.01062 0.00014 0.01604
K2 0.00591 0.00858 -0.01079
Ag1 -0.00055 -0.01924 -0.02177
Ag2 -0.00640 -0.03972 0.00121
Sn1 0.02862 -0.03572 -0.00356
Sn2 0.09401 -0.09015 0.00884
Sn3 -0.09039 0.06993 0.02400
Sn4 0.06356 0.10241 -0.00406
Sn5 -0.01418 0.07077 -0.08910
Sn6 -0.11529 0.01336 0.03147
Sn7 0.10808 0.06424 -0.04589
Sn8 -0.01385 0.10607 0.05330
Sn9 0.05491 -0.11350 -0.00110
Au1 -0.01703 -0.05755 -0.01641
Au2 -0.03870 0.06285 0.03248
Au3 0.00099 0.01765 0.01082
Tl1 0.01431 -0.00139 -0.00375
Tl2 0.00376 0.00354 0.00046

strain yy -1%
stress -0.2965 -0.7572 -0.2827 -0.0429 0.0066 0.0161
ε∞ 3.960727 4.091453 3.874463 0.101332 0.010892 0.013437
Cl1 0.00235 0.01416 -0.01829
Cl2 0.02157 -0.10417 -0.04771
Cl3 -0.01738 -0.03179 0.03052
Cl4 -0.05358 -0.05979 0.03068
Cl5 0.01438 -0.00342 -0.01137
Cl6 0.04923 -0.15756 0.04247
Cl7 0.04351 0.02671 0.02721
Cl8 0.01386 0.01715 -0.01696
Cl9 0.00865 -0.01010 0.00790
Cl10 -0.02005 0.00541 -0.02257
Cl11 0.02716 0.20425 0.02043
Cl12 -0.01648 -0.01006 0.00518
Cl13 -0.02062 0.00871 0.02245
Cl14 0.00115 -0.01839 -0.04266
Cl15 -0.05630 0.03304 -0.01169
Cl16 -0.06851 0.08576 -0.02695
Cl17 0.08213 0.02886 0.00733
Cl18 -0.00344 0.01654 0.03017
Cl19 -0.04871 0.19686 0.05163
Cl20 0.05027 -0.03738 -0.02623
Cl21 0.02708 0.02819 0.04636
Cl22 0.02663 0.09832 -0.09222
Cl23 0.01107 -0.05255 0.02958
Cl24 -0.00569 -0.06155 0.00220
Cl25 -0.02257 0.10840 -0.00346
Cl26 0.03045 -0.20323 -0.05513
Cl27 -0.00090 0.03941 -0.00438
K1 0.01124 0.00077 -0.01644
K2 -0.00621 -0.00783 0.01058
Ag1 -0.00042 0.02465 0.02464
Ag2 0.00707 0.04748 -0.00310
Sn1 -0.03120 0.03111 0.00822
Sn2 -0.10356 0.10360 -0.00887
Sn3 0.09851 -0.07632 -0.02924
Sn4 -0.07047 -0.11489 0.00296
Sn5 0.01258 -0.07440 0.09130
Sn6 0.12266 -0.01535 -0.02920
Sn7 -0.11375 -0.06712 0.05032
Sn8 0.01688 -0.11544 -0.05384
Sn9 -0.06149 0.12935 0.00353
Au1 0.02078 0.07053 0.01760
Au2 0.04445 -0.07090 -0.03519
Au3 -0.00375 -0.02399 -0.01352
Tl1 -0.01422 -0.00004 0.00584
Tl2 -0.00438 -0.00302 -0.00007

strain zz +1%
stress 0.2653 0.2641 0.6448 -0.0204 -0.0102 0.0127
ε∞ 3.936413 4.077490 3.850947 0.106236 0.013110 0.018165
Cl1 0.01163 0.00176 0.02905
Cl2 0.00082 0.04381 0.03779
Cl3 0.03695 0.04313 -0.11011
Cl4 -0.00024 0.00221 -0.02510
Cl5 -0.04205 -0.02434 0.14936
Cl6 0.00726 0.01967 -0.03658
Cl7 -0.04726 -0.01737 -0.03970
Cl8 -0.05633 -0.04951 0.10586
Cl9 -0.06395 0.00117 -0.05151
Cl10 0.06738 -0.01828 0.15305
Cl11 -0.00304 -0.02546 -0.03432
Cl12 0.07739 -0.00012 -0.06545
Cl13 0.08837 0.03167 -0.10763
Cl14 0.01036 0.07803 0.12918
Cl15 0.01294 -0.00243 0.01181
Cl16 0.01512 -0.00589 0.02296
Cl17 -0.03015 0.00020 -0.01094
Cl18 -0.01955 -0.03911 -0.12388
Cl19 0.00893 -0.02814 -0.01666
Cl20 -0.00743 -0.00437 0.03051
Cl21 -0.06112 -0.06061 -0.11565
Cl22 -0.02225 -0.06049 0.09146
Cl23 -0.01442 -0.00149 -0.02986
Cl24 0.01638 0.04811 -0.07720
Cl25 -0.00228 -0.02474 -0.00037
Cl26 -0.00913 0.03443 0.01675
Cl27 0.05507 -0.03873 0.09010
K1 0.00209 0.00466 -0.00732
K2 0.00171 -0.00368 0.00720
Ag1 -0.01075 -0.00837 -0.00858
Ag2 0.01262 0.01841 -0.00969
Sn1 -0.04467 -0.10425 0.04696
Sn2 0.07629 0.02328 -0.10898
Sn3 0.09152 0.05318 -0.00766
Sn4 -0.11471 0.04235 -0.06283
Sn5 0.01720 -0.04186 -0.10410
Sn6 0.01469 0.00877 0.07197
Sn7 0.09534 0.11099 0.04218
Sn8 -0.00087 0.03648 0.10910
Sn9 -0.13019 -0.03746 0.00160
Au1 -0.05768 0.02635 0.00424
Au2 0.02516 0.03163 0.02076
Au3 -0.00986 -0.04940 -0.00932
Tl1 0.00037 -0.00274 0.00161
Tl2 0.00234 -0.01148 -0.01005

strain zz -1%
stress -0.2876 -0.2828 -0.6963 0.0227 0.0125 -0.0143
ε∞ 3.962739 4.110070 3.866261 0.104248 0.008410 0.010312
Cl1 -0.01106 -0.00187 -0.02941
Cl2 -0.00100 -0.04664 -0.03784
Cl3 -0.04070 -0.04613 0.11533
Cl4 0.00081 -0.00192 0.02479
Cl5 0.04776 0.02608 -0.16500
Cl6 -0.00922 -0.01922 0.03933
Cl7 0.04875 0.01798 0.04168
Cl8 0.06185 0.05359 -0.11152
Cl9 0.06943 -0.00053 0.05310
Cl10 -0.07468 0.02045 -0.16636
Cl11 0.00254 0.02649 0.03788
Cl12 -0.08176 0.00009 0.06710
Cl13 -0.09484 -0.03420 0.11449
Cl14 -0.01245 -0.08670 -0.14172
Cl15 -0.01358 0.00239 -0.01150
Cl16 -0.01607 0.00559 -0.02544
Cl17 0.03150 -0.00031 0.01288
Cl18 0.02215 0.04518 0.13785
Cl19 -0.00826 0.02858 0.01657
Cl20 0.00821 0.00505 -0.03157
Cl21 0.06647 0.06577 0.12171
Cl22 0.02314 0.06535 -0.09606
Cl23 0.01418 0.00184 0.02979
Cl24 -0.01948 -0.05155 0.08493
Cl25 0.00157 0.02419 -0.00377
Cl26 0.01023 -0.03665 -0.01674
Cl27 -0.06051 0.04106 -0.09468
K1 -0.00365 -0.00478 0.00875
K2 -0.00265 0.00442 -0.00911
Ag1 0.01257 0.00902 0.00932
Ag2 -0.01426 -0.02047 0.00971
Sn1 0.04788 0.11178 -0.05037
Sn2 -0.08439 -0.02541 0.12356
Sn3 -0.10053 -0.05632 0.00852
Sn4 0.12602 -0.04611 0.07188
Sn5 -0.01844 0.04884 0.11017
Sn6 -0.01861 -0.01263 -0.07783
Sn7 -0.10186 -0.11927 -0.04683
Sn8 0.00303 -0.03464 -0.11475
Sn9 0.14021 0.03969 -0.00221
Au1 0.06548 -0.03034 -0.00456
Au2 -0.02557 -0.03210 -0.02087
Au3 0.01052 0.05010 0.00873
Tl1 0.00057 0.00241 0.00021
Tl2 -0.00131 0.01183 0.00984

strain yz +2%
stress -0.0101 0.0629 -0.0571 0.4176 0.0357 -0.0093
ε∞ 3.949894 4.103122 3.872341 0.117102 0.015748 0.014607
Cl1 -0.00247 0.01027 -0.00581
Cl2 -0.02184 0.08844 0.09403
Cl3 -0.05524 -0.07236 0.09999
Cl4 -0.03976 -0.05216 0.00850
Cl5 0.02336 0.03292 -0.04926
Cl6 0.00981 -0.04491 0.00551
Cl7 -0.04436 -0.04671 -0.02148
Cl8 0.05972 0.04469 -0.09068
Cl9 0.04306 -0.01166 0.03058
Cl10 -0.01175 0.03217 -0.04013
Cl11 -0.01665 -0.01570 -0.02764
Cl12 -0.01951 -0.01140 0.00686
Cl13 -0.05948 -0.04428 0.07458
Cl14 0.01339 0.06146 0.13871
Cl15 -0.02409 0.01817 -0.00135
Cl16 -0.03405 0.06663 -0.01124
Cl17 0.07677 0.02142 -0.00150
Cl18 0.00125 -0.06155 -0.06781
Cl19 0.03744 -0.10710 -0.05254
Cl20 -0.02952 0.04183 -0.00247
Cl21 -0.04831 -0.07665 -0.10965
Cl22 0.05708 0.15138 -0.14504
Cl23 0.00067 -0.03445 -0.01331
Cl24 -0.00824 0.02170 0.04530
Cl25 -0.00462 -0.03976 -0.02669
Cl26 -0.01585 0.10187 0.05314
Cl27 -0.04561 0.02675 -0.06916
K1 -0.00235 0.03118 0.00074
K2 0.01163 -0.01152 -0.01082
Ag1 -0.01007 -0.03588 -0.01035
Ag2 0.01958 -0.00052 0.03242
Sn1 0.08936 -0.00380 -0.18128
Sn2 -0.00184 0.02370 0.06090
Sn3 -0.17143 0.04407 0.06085
Sn4 0.06395 -0.01814 0.04899
Sn5 -0.08626 -0.13195 -0.10616
Sn6 0.10383 0.00361 0.01453
Sn7 0.01505 -0.08669 0.21363
Sn8 0.01184 0.06081 0.03261
Sn9 0.16933 0.00159 -0.03951
Au1 -0.00788 -0.01195 0.06601
Au2 -0.00137 0.05486 0.04465
Au3 -0.05064 0.00321 -0.05589
Tl1 -0.00419 -0.00453 -0.00370
Tl2 0.01022 -0.01906 0.01094

strain yz -2%
stress -0.0110 -0.0966 0.0290 -0.4176 -0.0347 0.0066
ε∞ 3.949957 4.085535 3.846264 0.093581 0.005756 0.014042
Cl1 0.00190 -0.00926 0.00460
Cl2 0.02462 -0.10427 -0.10154
Cl3 0.04784 0.06689 -0.08930
Cl4 0.04017 0.05027 -0.00807
Cl5 -0.02293 -0.03138 0.04636
Cl6 -0.00931 0.04488 -0.00373
Cl7 0.04806 0.04589 0.02597
Cl8 -0.05524 -0.04144 0.08785
Cl9 -0.04032 0.01288 -0.03020
Cl10 0.00872 -0.03340 0.03819
Cl11 0.01799 0.01648 0.03016
Cl12 0.01945 0.01164 -0.00853
Cl13 0.05548 0.04537 -0.07090
Cl14 -0.01448 -0.06899 -0.15111
Cl15 0.02403 -0.01877 0.00224
Cl16 0.02985 -0.06371 0.00836
Cl17 -0.06998 -0.01983 0.00269
Cl18 -0.00013 0.06267 0.07333
Cl19 -0.03939 0.11791 0.05448
Cl20 0.02974 -0.03948 -0.00237
Cl21 0.05339 0.08387 0.12173
Cl22 -0.05147 -0.13544 0.13157
Cl23 0.00028 0.03335 0.01432
Cl24 0.00721 -0.02664 -0.04360
Cl25 0.00431 0.04261 0.02502
Cl26 0.01802 -0.10964 -0.05427
Cl27 0.04191 -0.02676 0.06775
K1 0.00412 -0.03083 -0.00548
K2 -0.01057 0.01100 0.01029
Ag1 0.01065 0.04036 0.01089
Ag2 -0.02044 -0.00496 -0.03153
Sn1 -0.08474 0.02386 0.17585
Sn2 -0.00146 -0.02568 -0.05950
Sn3 0.16965 -0.05067 -0.05967
Sn4 -0.06510 0.02039 -0.04888
Sn5 0.08186 0.13210 0.11582
Sn6 -0.10254 -0.00428 -0.01479
Sn7 -0.02819 0.06698 -0.20985
Sn8 -0.01217 -0.06366 -0.03160
Sn9 -0.16914 0.00340 0.03731
Au1 0.01414 0.01035 -0.06433
Au2 -0.00286 -0.06207 -0.04976
Au3 0.05308 0.00407 0.05617
Tl1 0.00382 0.00669 0.00451
Tl2 -0.00984 0.01720 -0.00646

strain xz +2%
stress 0.0163 -0.0228 -0.0427 0.0370 0.4657 0.0192
ε∞ 3.953287 4.091275 3.866291 0.113293 0.026592 0.016061
Cl1 0.07790 0.00233 0.02154
Cl2 0.03910 -0.02230 -0.00298
Cl3 -0.05494 -0.03583 0.06580
Cl4 -0.02932 -0.02806 0.00601
Cl5 0.04051 0.02061 -0.08300
Cl6 -0.02590 0.00376 0.04186
Cl7 -0.08117 -0.05262 -0.07693
Cl8 0.11920 0.06841 -0.10947
Cl9 -0.12623 0.02132 -0.11482
Cl10 0.08057 0.00151 0.13316
Cl11 0.01804 -0.01439 -0.01388
Cl12 -0.18765 -0.01273 0.14996
Cl13 -0.17928 -0.04968 0.18846
Cl14 0.01283 0.01129 0.01428
Cl15 0.02795 -0.01821 0.00972
Cl16 0.04867 -0.03098 0.02695
Cl17 0.02493 0.03920 -0.02279
Cl18 -0.02822 -0.00301 -0.03331
Cl19 -0.01932 0.04384 0.01959
Cl20 0.04147 -0.03394 -0.01420
Cl21 -0.04817 -0.05316 -0.11446
Cl22 0.02188 0.06117 -0.05069
Cl23 -0.09035 -0.02512 -0.02332
Cl24 -0.02585 -0.02079 0.04684
Cl25 -0.03006 0.00404 -0.00380
Cl26 0.02187 -0.02623 -0.01914
Cl27 0.09547 -0.04608 0.11173
K1 0.00645 -0.00898 0.00032
K2 -0.00724 0.00278 0.01658
Ag1 0.05456 0.01380 -0.04762
Ag2 -0.00789 0.03091 0.01090
Sn1 -0.03620 0.05961 -0.06406
Sn2 0.09726 0.02117 0.12688
Sn3 -0.00478 -0.17067 0.16012
Sn4 0.14388 0.00417 -0.22168
Sn5 -0.02531 -0.06619 0.05384
Sn6 -0.07329 0.10329 0.06363
Sn7 0.02015 0.02911 0.12510
Sn8 0.08562 0.02398 -0.01924
Sn9 0.10042 0.16211 -0.24883
Au1 0.00577 -0.01295 -0.09511
Au2 -0.04669 0.02016 0.02779
Au3 -0.05879 -0.00635 -0.04510
Tl1 0.00133 -0.00584 0.01312
Tl2 0.00081 -0.00442 -0.00977

strain xz -2%
stress -0.0563 0.0020 0.0028 -0.0333 -0.4638 -0.0210
ε∞ 3.946788 4.097024 3.851886 0.097505 -0.004973 0.012749
Cl1 -0.08287 -0.00176 -0.02594
Cl2 -0.04095 0.02000 0.00201
Cl3 0.05318 0.03179 -0.05954
Cl4 0.03028 0.02744 -0.00366
Cl5 -0.03801 -0.01997 0.07459
Cl6 0.02214 -0.00315 -0.03588
Cl7 0.08876 0.05754 0.07876
Cl8 -0.11127 -0.06225 0.09501
Cl9 0.14268 -0.02297 0.12776
Cl10 -0.08756 0.00071 -0.14790
Cl11 -0.01790 0.01570 0.01497
Cl12 0.16700 0.01284 -0.13623
Cl13 0.16125 0.04370 -0.16902
Cl14 -0.01272 -0.01409 -0.01223
Cl15 -0.02755 0.01848 -0.00917
Cl16 -0.05213 0.03518 -0.02890
Cl17 -0.02260 -0.03838 0.02610
Cl18 0.02919 0.00302 0.03377
Cl19 0.01968 -0.04106 -0.01877
Cl20 -0.03888 0.03458 0.01207
Cl21 0.05133 0.05892 0.11819
Cl22 -0.02055 -0.05705 0.04759
Cl23 0.09598 0.02773 0.02741
Cl24 0.02570 0.01979 -0.04499
Cl25 0.03269 -0.00617 0.00511
Cl26 -0.02161 0.02351 0.01811
Cl27 -0.10895 0.05127 -0.12741
K1 -0.00760 0.00872 0.00276
K2 0.00868 -0.00078 -0.01830
Ag1 -0.05095 -0.01385 0.04132
Ag2 0.00422 -0.03364 -0.00937
Sn1 0.04327 -0.05280 0.06403
Sn2 -0.10514 -0.02638 -0.12008
Sn3 -0.01966 0.16566 -0.16430
Sn4 -0.12330 -0.00469 0.21905
Sn5 0.01678 0.06704 -0.06163
Sn6 0.06771 -0.09969 -0.05066
Sn7 -0.02118 -0.03687 -0.13011
Sn8 -0.09298 -0.02537 0.01646
Sn9 -0.07238 -0.16014 0.24426
Au1 0.00660 0.00195 0.09166
Au2 0.04448 -0.02216 -0.02902
Au3 0.06655 0.00804 0.04622
Tl1 -0.00013 0.00592 -0.01367
Tl2 -0.00127 0.00367 0.00956

strain xy +2%
stress 0.0108 -0.0519 0.0171 -0.0092 0.0183 0.5266
ε∞ 3.948763 4.093539 3.858307 0.101033 0.010904 0.032404
Cl1 -0.00302 0.02634 -0.00375
Cl2 0.05398 -0.05411 -0.02309
Cl3 0.04073 0.02945 -0.03749
Cl4 0.09732 0.10180 -0.05052
Cl5 0.01020 -0.03377 0.00953
Cl6 0.06213 -0.11275 0.01136
Cl7 -0.12353 -0.07629 -0.06034
Cl8 -0.02701 -0.02539 0.04204
Cl9 0.02449 -0.02757 0.03504
Cl10 -0.00791 0.03750 -0.00459
Cl11 -0.05954 -0.04805 -0.01009
Cl12 0.00732 0.03488 -0.01573
Cl13 0.03915 0.03540 -0.03384
Cl14 0.01131 0.00735 0.01783
Cl15 -0.15578 0.09351 -0.02469
Cl16 -0.12136 0.13329 -0.03356
Cl17 -0.08339 -0.12625 0.06315
Cl18 -0.00539 0.01104 -0.01272
Cl19 -0.06774 0.11953 0.04632
Cl20 0.12884 -0.09869 -0.05288
Cl21 -0.04026 -0.03822 -0.04864
Cl22 -0.02590 -0.04240 0.06593
Cl23 -0.02953 -0.01396 -0.01035
Cl24 -0.00513 0.00484 -0.00986
Cl25 -0.03597 0.05540 0.00278
Cl26 0.03098 -0.07012 -0.02145
Cl27 -0.07064 -0.00514 -0.04841
K1 -0.00128 -0.02351 0.00446
K2 -0.01082 0.00228 -0.00152
Ag1 0.05114 0.03440 -0.00007
Ag2 0.03237 -0.03697 0.05544
Sn1 -0.06003 0.04163 0.06995
Sn2 0.11286 0.17014 0.02551
Sn3 -0.00036 -0.19642 -0.15233
Sn4 -0.04683 0.11748 0.01760
Sn5 0.20965 -0.01347 -0.08259
Sn6 -0.01813 -0.23367 0.10970
Sn7 -0.15765 0.17898 0.03209
Sn8 0.09556 -0.04605 -0.00133
Sn9 0.09314 0.15062 0.13754
Au1 0.09012 -0.02111 -0.01223
Au2 -0.06943 -0.12670 0.00454
Au3 0.06289 0.02981 -0.01040
Tl1 -0.02553 0.03484 -0.00279
Tl2 -0.00200 0.02004 0.01446

strain xy -2%
stress -0.0501 0.0084 -0.0369 0.0067 -0.0219 -0.5313
ε∞ 3.951829 4.095752 3.859898 0.109689 0.010460 -0.003910
Cl1 0.00047 -0.02635 0.00217
Cl2 -0.05143 0.04957 0.02083
Cl3 -0.04253 -0.03326 0.03996
Cl4 -0.10920 -0.11306 0.05607
Cl5 -0.00886 0.03226 -0.00987
Cl6 -0.05982 0.10535 -0.01006
Cl7 0.13507 0.08341 0.06693
Cl8 0.03039 0.02643 -0.04561
Cl9 -0.02182 0.02659 -0.03216
Cl10 0.00562 -0.03866 0.00292
Cl11 0.06034 0.05260 0.00988
Cl12 -0.00843 -0.03570 0.01646
Cl13 -0.04287 -0.03463 0.03746
Cl14 -0.00869 -0.00773 -0.01953
Cl15 0.14027 -0.08483 0.02077
Cl16 0.10939 -0.11930 0.02840
Cl17 0.09463 0.13758 -0.06684
Cl18 0.00624 -0.01179 0.01455
Cl19 0.06714 -0.10954 -0.04322
Cl20 -0.11207 0.08954 0.04768
Cl21 0.04204 0.04019 0.05207
Cl22 0.02465 0.04636 -0.07180
Cl23 0.03615 0.01353 0.01278
Cl24 0.00451 -0.00276 0.00896
Cl25 0.03459 -0.05284 -0.00156
Cl26 -0.03050 0.06363 0.02027
Cl27 0.07487 0.01252 0.04700
K1 0.00220 0.02408 -0.00413
K2 0.00987 -0.00442 0.00145
Ag1 -0.05717 -0.04135 -0.00149
Ag2 -0.03431 0.03457 -0.05654
Sn1 0.06035 -0.03987 -0.07048
Sn2 -0.12604 -0.16751 -0.03123
Sn3 0.00408 0.20301 0.15647
Sn4 0.04145 -0.11047 -0.01627
Sn5 -0.20329 -0.00685 0.08956
Sn6 0.04111 0.23223 -0.10728
Sn7 0.14601 -0.17403 -0.02931
Sn8 -0.09943 0.04067 0.00038
Sn9 -0.10559 -0.15904 -0.14424
Au1 -0.09436 0.02503 0.01414
Au2 0.08274 0.12276 -0.00690
Au3 -0.06545 -0.03883 0.01223
Tl1 0.02555 -0.03133 0.00474
Tl2 0.00211 -0.01779 -0.01561
```

For the strain xx, ε∞ xx has the slope (3.953781 − 3.945654)/0.02 = 0.4063. The slope of the inverse is −ε∞⁻¹ (slope) ε∞⁻¹. Here and for the indices, ε∞ is the unstrained one of the permittivity's run, from a mesh of 2×2×2, whose xx, yy, zz, yz, xz and xy are 3.9810, 4.1308, 3.8726, 0.1057, 0.0084, 0.0071. With the light's pairs xx, yy, zz, yz, xz and xy as rows and the strains as columns, and averaged over the symmetry, p with the atoms held is:

```
-0.026   0.071   0.083   0.000  -0.010   0.005
 0.102  -0.013   0.096  -0.024   0.010   0.003
 0.117   0.108   0.052  -0.041  -0.022   0.002
-0.006  -0.026  -0.010  -0.035  -0.024   0.014
 0.000   0.001  -0.015  -0.016  -0.051   0.001
-0.006  -0.005  -0.024   0.000  -0.004  -0.055
```

The strain's forces shift the atoms by the inverse of the force constants times those forces, and the Raman tensors turn the shifts into a further change of ε∞, 4π/V times their product. That adds:

```
 0.242   0.189   0.167  -0.008   0.006  -0.015
 0.151   0.235   0.168   0.026   0.009   0.003
 0.122   0.158   0.210   0.041   0.001   0.013
-0.014   0.026  -0.012   0.019   0.010  -0.013
 0.005   0.011  -0.007   0.007   0.027  -0.004
 0.020   0.014   0.019   0.004   0.004   0.048
```

So the whole tensor is:

```
 0.217   0.259   0.250  -0.008  -0.004  -0.010
 0.253   0.223   0.264   0.002   0.019   0.006
 0.239   0.266   0.262  -0.001  -0.021   0.015
-0.021  -0.001  -0.022  -0.016  -0.015   0.001
 0.005   0.012  -0.022  -0.009  -0.024  -0.003
 0.014   0.009  -0.005   0.004   0.001  -0.008
```

The strain xx was repeated from a mesh of 3×3×3, which returned these values of ε∞ for its two senses:

```
3.982235 4.110488 3.854547 0.106040 0.008501 0.009071
3.974757 4.145492 3.889752 0.105465 0.008680 0.007267
```

Its largest entry is p₃₂ = 0.266. The tests of the frequencies move the ions' part by up to 0.0020, and the Raman tensors' error by up to 0.0030. That repeat moves its column by up to 0.0020. In quadrature, and rounded up, that is ±0.005. The cutoff and the size of the strains weren't tested.

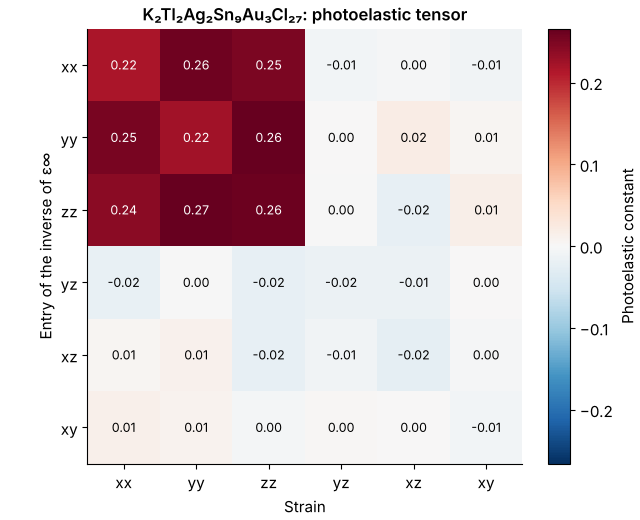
The photoelastic constants of polymorph S6 of K2Tl2Ag2Sn9Au3Cl27, with the atoms free: the change of each entry of the inverse of ε∞ for each strain.

The same stresses and forces give the elastic constants in GPa, with the atoms free:

```
25.1  12.7  11.5   0.9   0.1   1.0
12.7  21.4  11.0  -0.7   0.4   0.2
11.5  11.0  18.9  -0.3  -0.3   0.0
 0.9  -0.7  -0.3   5.7  -0.7  -0.7
 0.1   0.4  -0.3  -0.7   5.0   0.6
 1.0   0.2   0.0  -0.7   0.6   5.7
```

Their inverse gives the strains for a pressure of 1 GPa as -1.4308, -2.2212, -3.1384, -0.1752, -0.0041, 0.3161%. Through p, ε∞ then changes by 0.26485, 0.28683 and 0.26161 along x, y and z, and over 2n that is 0.06637, 0.07056 and 0.06647 in the index for each GPa.

Sound bends light in proportion to n⁶p²/ρv³. The density ρ is 4224 kg/m³, and the speed v of a compression along each axis, taken as √(C/ρ) with that axis's own constant, is 2437, 2251 and 2114 m/s. With the light's polarisation as rows and the sound's direction as columns, the figures in 10⁻¹⁵ s³/kg are:

```
 48.43   87.97   98.60
 74.09   72.47  123.30
 54.35   85.31   99.48
```

That leaves out the coupling to shear waves along an axis of low symmetry.

The error bars are numerical, and rounded up. They leave out the functional's own error, which is usually the larger, and all effects of temperature.

These are this log's own runs. The modes and the unstrained crystal's tensors are from those of the earlier logs, whose wall times name their builds.

```
Our DFT code, r²SCAN+rVV10, the stress and forces of a strained cell: 45 atoms (P1 at rest), 3×3×3 k-points, 500 eV, 34 s (median of 12 runs) on one NVIDIA H100 GPU
Our DFT code, r²SCAN, ε∞ of a strained cell: 45 atoms (P1 at rest), 2×2×2 k-points, 500 eV, 107 s (median of 12 runs) on one NVIDIA H100 GPU; the unmoved cell's ε∞ took 8 s, but in a newer build
Our DFT code, r²SCAN, ε∞ of a strained cell, from a finer mesh: 45 atoms (P1 at rest), 3×3×3 k-points, 500 eV, 3.7 min (median of 2 runs) on one NVIDIA H100 GPU
```
